# Piezoelectricity, polarisation and second harmonics: Na5Zn3CuSi3Se3Cl18, polymorph F1

The nominal charges in Na5Zn3CuSi3Se3Cl18 are Na +1, Zn +2, Cu +1, Si +4, Se -2 and Cl -1.

The state of this polymorph that was run is F1-1.

## Strained cells

The point group 1 has no inversion centre, so a strain can polarise the crystal. The relaxed cell was strained in each of the six ways, in both senses, with the atoms held at their fractional places. Each cell gave its polarisation as a Berry phase, its stress and its forces, in r²SCAN+rVV10 in our DFT code, on a mesh of 4×3×2 k-points. Shears are engineering strains, and a positive stress is a tension. The phases are along the cell's three vectors, in cycles, and only their changes mean anything. For each cell our DFT code printed the axis, the mesh, and the electronic, ionic and total phases, and returned the stress in GPa, as xx, yy, zz, yz, xz and xy, and the forces in eV/Å:

```
strain xx +1%
b1 4×3×2 0.10632378 138.75691463 138.86323842
b2 4×3×2 0.27342589 175.17078303 175.44420893
b3 4×3×2 0.45189862 160.34234727 160.79424589
stress 0.8289 0.2084 0.3024 0.0069 0.0120 0.0674
Na1 -0.00804 0.00159 -0.01251
Na2 0.00481 0.00051 -0.00578
Na3 0.00454 -0.00392 -0.00567
Na4 -0.00792 0.00563 0.00615
Na5 -0.01715 0.00488 0.01109
Si1 -0.03033 -0.10700 0.15133
Si2 -0.00629 0.07615 0.14238
Si3 0.13688 0.11213 -0.07454
Cl1 0.00766 0.00230 0.02640
Cl2 -0.01796 0.01022 0.03022
Cl3 -0.18847 0.05489 -0.10507
Cl4 0.22578 0.05438 -0.08744
Cl5 -0.29114 -0.09056 0.04690
Cl6 0.04671 -0.01559 -0.04192
Cl7 0.11125 -0.02920 0.07152
Cl8 -0.00881 0.01759 0.00093
Cl9 -0.07669 -0.04070 -0.02230
Cl10 0.06302 0.00096 -0.05289
Cl11 0.00242 -0.04896 -0.00906
Cl12 0.08282 0.05913 0.00684
Cl13 -0.01771 0.01477 0.04620
Cl14 -0.00347 0.03245 0.00529
Cl15 -0.01178 -0.00042 -0.01602
Cl16 0.09543 -0.00922 -0.01786
Cl17 -0.17977 -0.07817 -0.08286
Cl18 0.17557 -0.01571 -0.09973
Cu1 -0.06215 0.00387 -0.00037
Zn1 0.02567 0.01169 0.05906
Zn2 -0.06422 -0.00729 0.00085
Zn3 -0.02085 -0.01763 -0.00825
Se1 0.10289 -0.00718 0.01186
Se2 -0.08242 0.00066 0.00168
Se3 0.00969 0.00776 0.02354

strain xx -1%
b1 4×3×2 0.10389776 138.75691463 138.86081239
b2 4×3×2 0.27781865 175.17078303 175.44860169
b3 4×3×2 0.45669611 160.34234727 160.79904338
stress -0.8853 -0.2207 -0.3205 -0.0081 -0.0127 -0.0762
Na1 0.00951 -0.00114 0.01308
Na2 -0.00525 -0.00100 0.00630
Na3 -0.00503 0.00371 0.00574
Na4 0.00886 -0.00546 -0.00540
Na5 0.01950 -0.00589 -0.01181
Si1 0.03694 0.11592 -0.16848
Si2 0.00887 -0.08424 -0.15712
Si3 -0.15537 -0.12411 0.08285
Cl1 -0.00716 -0.00308 -0.02446
Cl2 0.01879 -0.01040 -0.02916
Cl3 0.19652 -0.05804 0.11180
Cl4 -0.24118 -0.05914 0.09533
Cl5 0.31302 0.09854 -0.05103
Cl6 -0.04718 0.01547 0.04312
Cl7 -0.11451 0.03186 -0.07604
Cl8 0.00704 -0.01761 -0.00016
Cl9 0.08210 0.04542 0.02464
Cl10 -0.06491 -0.00211 0.05575
Cl11 0.00021 0.04891 0.00890
Cl12 -0.08803 -0.06410 -0.00786
Cl13 0.01695 -0.01569 -0.04874
Cl14 0.00333 -0.03194 -0.00561
Cl15 0.01095 -0.00120 0.01646
Cl16 -0.11226 0.01069 0.01572
Cl17 0.18770 0.08455 0.08784
Cl18 -0.18706 0.01764 0.10830
Cu1 0.07392 -0.00605 0.00259
Zn1 -0.02874 -0.01513 -0.06551
Zn2 0.07899 0.00727 -0.00100
Zn3 0.02372 0.02290 0.00950
Se1 -0.11530 0.01058 -0.01255
Se2 0.08617 -0.00089 -0.00120
Se3 -0.01111 -0.00629 -0.02179

strain yy +1%
b1 4×3×2 0.10479693 138.75691463 138.86171156
b2 4×3×2 0.27778799 175.17078303 175.44857103
b3 4×3×2 0.45445749 160.34234727 160.79680476
stress 0.2105 0.8571 0.2047 0.0115 0.0113 -0.0635
Na1 -0.00156 -0.00094 -0.00415
Na2 -0.00655 0.02302 -0.00578
Na3 0.01330 -0.00685 -0.00166
Na4 -0.00251 -0.00334 0.00929
Na5 0.01276 -0.02601 0.00447
Si1 0.00279 0.14597 -0.06485
Si2 0.05515 -0.11796 -0.06912
Si3 0.00558 -0.15717 0.03002
Cl1 0.02183 -0.08229 0.07564
Cl2 -0.00732 0.08087 0.06483
Cl3 -0.02943 0.03919 -0.02775
Cl4 0.03817 0.03041 -0.01977
Cl5 -0.05874 -0.04032 0.01054
Cl6 0.02865 -0.05860 -0.04724
Cl7 0.02781 -0.03777 0.02755
Cl8 -0.02616 0.13149 0.01066
Cl9 -0.01200 -0.04788 -0.01108
Cl10 0.01037 -0.01139 -0.01429
Cl11 0.03645 -0.12701 -0.00858
Cl12 0.05591 0.06137 0.00418
Cl13 -0.01686 0.03653 -0.00507
Cl14 -0.04321 0.16084 -0.00920
Cl15 -0.00686 -0.01912 -0.03328
Cl16 -0.00446 -0.00899 0.01498
Cl17 -0.04637 -0.07449 -0.03878
Cl18 0.00848 -0.02561 -0.01424
Cu1 -0.01138 -0.00584 -0.01215
Zn1 0.02320 -0.06420 -0.00845
Zn2 0.06267 -0.08046 0.03321
Zn3 -0.07508 0.03605 -0.00599
Se1 0.00818 0.28123 -0.00338
Se2 -0.01977 -0.28881 0.04502
Se3 -0.04304 0.25810 0.07439

strain yy -1%
b1 4×3×2 0.10531441 138.75691463 138.86222904
b2 4×3×2 0.27346445 175.17078303 175.44424748
b3 4×3×2 0.45415926 160.34234727 160.79650653
stress -0.2185 -0.9307 -0.2136 -0.0132 -0.0112 0.0749
Na1 0.00208 0.00190 0.00406
Na2 0.00858 -0.02711 0.00606
Na3 -0.01462 0.00679 0.00119
Na4 0.00249 0.00392 -0.00972
Na5 -0.01475 0.02818 -0.00538
Si1 -0.00330 -0.17177 0.06924
Si2 -0.06002 0.13834 0.07576
Si3 -0.00504 0.18453 -0.03210
Cl1 -0.02274 0.08351 -0.07665
Cl2 0.00699 -0.08391 -0.06663
Cl3 0.02813 -0.03923 0.02745
Cl4 -0.03848 -0.03012 0.02014
Cl5 0.05838 0.03865 -0.01039
Cl6 -0.02905 0.05960 0.04938
Cl7 -0.02776 0.03954 -0.02856
Cl8 0.02880 -0.14565 -0.01099
Cl9 0.01159 0.05237 0.01256
Cl10 -0.01100 0.01183 0.01420
Cl11 -0.04080 0.13678 0.00823
Cl12 -0.06013 -0.06244 -0.00445
Cl13 0.01905 -0.03973 0.00611
Cl14 0.04974 -0.17233 0.01180
Cl15 0.00727 0.01599 0.03499
Cl16 0.00317 0.00957 -0.01839
Cl17 0.04634 0.07650 0.03960
Cl18 -0.00860 0.02669 0.01462
Cu1 0.00966 0.00534 0.01445
Zn1 -0.02639 0.07622 0.00844
Zn2 -0.06866 0.09260 -0.03700
Zn3 0.08428 -0.04221 0.00761
Se1 -0.00568 -0.31108 0.00419
Se2 0.02152 0.31837 -0.05035
Se3 0.04894 -0.28163 -0.07949

strain zz +1%
b1 4×3×2 0.10402297 138.75691463 138.86093760
b2 4×3×2 0.27319366 175.17078303 175.44397670
b3 4×3×2 0.45534688 160.34234727 160.79769416
stress 0.3033 0.2031 0.7934 0.0127 0.0054 -0.0265
Na1 0.00769 0.00608 -0.00587
Na2 0.00670 -0.01576 -0.02213
Na3 -0.00250 0.00482 -0.02075
Na4 -0.00142 -0.00137 0.00194
Na5 -0.00317 -0.00589 0.00734
Si1 0.03090 -0.10715 -0.05538
Si2 -0.03973 0.10141 -0.08075
Si3 -0.12117 0.11805 0.03827
Cl1 0.03451 -0.09929 0.22982
Cl2 -0.01663 0.09641 0.21911
Cl3 -0.09222 0.02679 -0.09606
Cl4 0.06511 0.01330 -0.05963
Cl5 -0.02440 -0.00152 0.00630
Cl6 0.06011 -0.09674 -0.18674
Cl7 0.09652 -0.03570 0.15040
Cl8 -0.02076 0.01471 0.00599
Cl9 -0.03377 -0.00282 -0.03717
Cl10 0.05568 -0.00433 -0.07642
Cl11 0.00960 -0.00719 -0.02515
Cl12 0.01095 0.00177 0.00205
Cl13 -0.04491 0.00169 0.10789
Cl14 -0.00212 0.02929 -0.00790
Cl15 -0.02888 -0.04001 -0.05337
Cl16 -0.02474 0.01092 -0.07536
Cl17 -0.06007 -0.02637 -0.07039
Cl18 0.07787 -0.00447 -0.10389
Cu1 0.05596 -0.01750 -0.00679
Zn1 -0.02198 0.03665 -0.00817
Zn2 0.03976 0.03280 -0.00282
Zn3 0.07347 0.00955 -0.02019
Se1 -0.03021 -0.02077 0.08616
Se2 -0.06930 -0.01223 0.01461
Se3 0.01313 -0.00517 0.14504

strain zz -1%
b1 4×3×2 0.10603238 138.75691463 138.86294701
b2 4×3×2 0.27805696 175.17078303 175.44883999
b3 4×3×2 0.45329465 160.34234727 160.79564193
stress -0.3197 -0.2154 -0.8484 -0.0131 -0.0026 0.0282
Na1 -0.00837 -0.00581 0.00520
Na2 -0.00677 0.01648 0.02387
Na3 0.00139 -0.00574 0.02272
Na4 0.00224 0.00180 -0.00025
Na5 0.00353 0.00543 -0.00855
Si1 -0.03384 0.11789 0.06379
Si2 0.04496 -0.11378 0.08897
Si3 0.13313 -0.12800 -0.04161
Cl1 -0.03770 0.10925 -0.24148
Cl2 0.01699 -0.10595 -0.23316
Cl3 0.09449 -0.02700 0.09709
Cl4 -0.06597 -0.01314 0.06051
Cl5 0.02220 0.00012 -0.00559
Cl6 -0.06324 0.10394 0.19683
Cl7 -0.10232 0.03857 -0.15852
Cl8 0.02173 -0.01363 -0.00679
Cl9 0.03418 0.00235 0.03966
Cl10 -0.06103 0.00355 0.08076
Cl11 -0.00985 0.00483 0.02640
Cl12 -0.01215 -0.00169 -0.00239
Cl13 0.05038 -0.00138 -0.11612
Cl14 0.00328 -0.02803 0.00952
Cl15 0.03144 0.04228 0.05631
Cl16 0.02792 -0.01161 0.08005
Cl17 0.06095 0.02657 0.07140
Cl18 -0.08216 0.00475 0.10753
Cu1 -0.06686 0.01897 0.00943
Zn1 0.02769 -0.04252 0.01176
Zn2 -0.04536 -0.03737 0.00326
Zn3 -0.08040 -0.00809 0.02433
Se1 0.03565 0.02404 -0.09377
Se2 0.07768 0.01094 -0.01789
Se3 -0.01382 0.01196 -0.15328

strain yz +2%
b1 4×3×2 0.10174949 138.75691463 138.85866413
b2 4×3×2 0.27681797 175.17078303 175.44760101
b3 4×3×2 0.45106887 160.34234727 160.79341615
stress 0.0113 0.0155 0.0144 0.4823 -0.0588 0.0324
Na1 -0.01377 -0.00241 0.03082
Na2 0.01058 -0.00133 -0.03799
Na3 -0.00828 0.00207 -0.00127
Na4 -0.00055 0.02239 -0.01083
Na5 0.01265 0.01085 -0.00760
Si1 -0.01388 -0.14332 -0.24408
Si2 0.13539 -0.16070 0.24292
Si3 -0.02985 0.07034 0.22259
Cl1 -0.05572 0.18274 -0.25457
Cl2 -0.02032 0.15979 0.22498
Cl3 0.09617 -0.07687 0.07442
Cl4 -0.05582 -0.04341 0.03694
Cl5 0.03719 0.02156 -0.01305
Cl6 0.08000 -0.13071 -0.19714
Cl7 -0.07479 0.07247 -0.08529
Cl8 -0.00549 0.01591 0.02739
Cl9 -0.02092 -0.03197 -0.00410
Cl10 0.01129 -0.02593 -0.00475
Cl11 -0.01504 -0.02332 0.00564
Cl12 0.00817 0.00894 0.01351
Cl13 -0.00131 -0.00755 0.01282
Cl14 0.03502 -0.03195 0.03388
Cl15 -0.02450 -0.06946 -0.08826
Cl16 0.00800 0.03215 0.00586
Cl17 -0.11277 -0.09157 -0.08038
Cl18 0.02756 -0.04492 -0.02239
Cu1 0.00359 -0.01720 -0.02504
Zn1 0.02675 -0.04531 0.08991
Zn2 -0.00565 0.05191 0.10037
Zn3 -0.00922 0.00154 -0.01187
Se1 0.01428 0.01270 -0.00466
Se2 -0.01185 0.08286 -0.05371
Se3 -0.02691 0.19971 0.02491

strain yz -2%
b1 4×3×2 0.10832837 138.75691463 138.86524301
b2 4×3×2 0.27449567 175.17078303 175.44527870
b3 4×3×2 0.45760486 160.34234727 160.79995214
stress -0.0187 -0.0338 -0.0374 -0.4825 0.0578 -0.0284
Na1 0.01369 0.00303 -0.03014
Na2 -0.00909 0.00306 0.03808
Na3 0.00742 -0.00244 0.00217
Na4 0.00008 -0.02145 0.01110
Na5 -0.01361 -0.01214 0.00520
Si1 0.01016 0.15527 0.26185
Si2 -0.13654 0.15068 -0.22705
Si3 0.04370 -0.08119 -0.23202
Cl1 0.05046 -0.16991 0.23430
Cl2 0.02175 -0.17240 -0.24496
Cl3 -0.09366 0.07485 -0.07384
Cl4 0.05483 0.04127 -0.03684
Cl5 -0.04033 -0.02345 0.01462
Cl6 -0.08796 0.13906 0.21133
Cl7 0.06900 -0.06965 0.08223
Cl8 0.00668 -0.01681 -0.02602
Cl9 0.02188 0.03316 0.00321
Cl10 -0.01238 0.02507 0.00392
Cl11 0.01562 0.01913 -0.00710
Cl12 -0.00888 -0.00960 -0.01404
Cl13 0.00237 0.00889 -0.01087
Cl14 -0.03444 0.02780 -0.03403
Cl15 0.02770 0.07167 0.09539
Cl16 -0.00853 -0.03322 -0.00950
Cl17 0.11597 0.09780 0.08293
Cl18 -0.02783 0.04705 0.02334
Cu1 -0.00611 0.01542 0.02708
Zn1 -0.02632 0.04154 -0.08390
Zn2 0.00074 -0.05364 -0.10421
Zn3 0.00978 0.00040 0.01348
Se1 -0.00900 -0.00969 0.00011
Se2 0.01430 -0.07727 0.05349
Se3 0.02852 -0.20230 -0.02931

strain xz +2%
b1 4×3×2 0.09459103 138.75691463 138.85150566
b2 4×3×2 0.27365556 175.17078303 175.44443860
b3 4×3×2 0.45315217 160.34234727 160.79549945
stress 0.0049 0.0164 -0.0146 -0.0599 0.6395 0.0000
Na1 -0.02166 -0.00653 0.00966
Na2 -0.01862 0.00481 0.01663
Na3 -0.00250 -0.00646 0.00488
Na4 0.00599 0.00348 -0.01106
Na5 0.00738 0.00971 -0.00614
Si1 0.33524 -0.01046 0.06479
Si2 0.27965 0.11913 -0.07849
Si3 -0.13927 -0.02585 -0.23057
Cl1 0.07182 -0.05020 0.07926
Cl2 0.06821 -0.01950 -0.03718
Cl3 -0.21957 0.08387 -0.20171
Cl4 -0.20438 -0.06017 0.15273
Cl5 0.09432 0.02986 -0.07726
Cl6 -0.10370 0.08185 0.12065
Cl7 0.15642 -0.06457 0.20216
Cl8 0.00414 -0.01018 -0.03612
Cl9 -0.03199 -0.02131 -0.04756
Cl10 -0.10775 0.00798 0.12219
Cl11 -0.01538 -0.01747 0.02156
Cl12 0.00900 0.00439 0.02882
Cl13 0.08986 -0.00092 -0.08998
Cl14 0.00852 0.04086 -0.00358
Cl15 -0.02104 -0.02405 -0.06359
Cl16 -0.04774 0.01064 -0.05230
Cl17 -0.16325 -0.10434 -0.13993
Cl18 -0.22085 0.03122 0.18827
Cu1 -0.00356 0.01396 0.12316
Zn1 0.09657 0.02966 -0.08944
Zn2 -0.00576 -0.02207 0.09803
Zn3 -0.00306 -0.00749 0.13919
Se1 0.03231 0.00720 -0.07059
Se2 0.00131 -0.00005 -0.16298
Se3 0.06928 -0.02704 0.02647

strain xz -2%
b1 4×3×2 0.11550599 138.75691463 138.87242063
b2 4×3×2 0.27760455 175.17078303 175.44838758
b3 4×3×2 0.45561246 160.34234727 160.79795974
stress -0.0444 -0.0286 -0.0307 0.0567 -0.6390 -0.0020
Na1 0.02146 0.00645 -0.00969
Na2 0.01849 -0.00352 -0.01303
Na3 0.00334 0.00617 -0.00378
Na4 -0.00485 -0.00238 0.00969
Na5 -0.00731 -0.01060 0.00347
Si1 -0.33888 0.02449 -0.08877
Si2 -0.27202 -0.13577 0.05670
Si3 0.15461 0.01054 0.23960
Cl1 -0.07275 0.05225 -0.08357
Cl2 -0.06834 0.01998 0.03450
Cl3 0.23823 -0.09296 0.21528
Cl4 0.18845 0.05503 -0.14405
Cl5 -0.09060 -0.03147 0.07639
Cl6 0.09837 -0.07633 -0.11112
Cl7 -0.17158 0.07520 -0.21750
Cl8 -0.00230 0.01059 0.03753
Cl9 0.03866 0.02342 0.05006
Cl10 0.09683 -0.00804 -0.11003
Cl11 0.01637 0.01654 -0.02074
Cl12 -0.01059 -0.00509 -0.02972
Cl13 -0.08248 0.00067 0.07853
Cl14 -0.01062 -0.04019 0.00312
Cl15 0.02279 0.02485 0.06595
Cl16 0.05131 -0.01160 0.05747
Cl17 0.17548 0.11221 0.15139
Cl18 0.20047 -0.02604 -0.17136
Cu1 -0.00674 -0.01210 -0.12143
Zn1 -0.09197 -0.03367 0.07445
Zn2 0.00359 0.01939 -0.09539
Zn3 -0.01316 0.00906 -0.13778
Se1 -0.02893 -0.00300 0.06514
Se2 0.01394 -0.00134 0.16467
Se3 -0.06929 0.02727 -0.02602

strain xy +2%
b1 4×3×2 0.09917068 138.75691463 138.85608531
b2 4×3×2 0.27366512 175.17078303 175.44444815
b3 4×3×2 0.45319471 160.34234727 160.79554199
stress 0.1330 -0.1497 -0.0595 0.0286 -0.0011 0.4559
Na1 0.00595 0.00145 -0.00740
Na2 -0.00171 -0.01491 0.00425
Na3 -0.00760 0.01532 -0.00981
Na4 0.01030 -0.00001 -0.00166
Na5 0.00385 0.02340 0.01813
Si1 -0.20595 0.03303 -0.01750
Si2 0.13177 0.10694 0.13749
Si3 0.22135 -0.01186 -0.03802
Cl1 -0.01067 0.05134 -0.05582
Cl2 0.02803 -0.01483 -0.01549
Cl3 0.12730 -0.08914 0.10044
Cl4 0.11940 0.08747 -0.06109
Cl5 -0.17602 -0.13265 0.03366
Cl6 -0.04353 0.07662 0.08553
Cl7 -0.06893 0.06922 -0.06888
Cl8 0.03037 -0.04819 -0.01098
Cl9 -0.08069 -0.02306 -0.02297
Cl10 0.00576 0.01648 0.00737
Cl11 -0.08870 0.08584 -0.01675
Cl12 0.11086 0.10762 0.00585
Cl13 0.02864 -0.03614 0.00425
Cl14 0.05447 -0.08978 0.03346
Cl15 0.00388 -0.01046 -0.01798
Cl16 -0.01836 0.00012 0.01152
Cl17 -0.15865 -0.11409 -0.11011
Cl18 -0.02639 0.04107 0.02119
Cu1 0.01528 -0.00120 0.00575
Zn1 0.02799 0.05080 0.03044
Zn2 -0.01994 0.10160 -0.01788
Zn3 -0.03702 -0.13299 -0.00697
Se1 0.01025 0.00621 0.00722
Se2 -0.04853 -0.06532 -0.00951
Se3 0.05727 -0.08991 -0.01776

strain xy -2%
b1 4×3×2 0.11106842 138.75691463 138.86798305
b2 4×3×2 0.27766618 175.17078303 175.44844921
b3 4×3×2 0.45541756 160.34234727 160.79776483
stress -0.1542 0.1266 0.0499 -0.0323 -0.0031 -0.4612
Na1 -0.00312 -0.00087 0.00853
Na2 0.00282 0.01434 -0.00342
Na3 0.00501 -0.01504 0.00886
Na4 -0.01063 -0.00075 0.00110
Na5 -0.00504 -0.02441 -0.02013
Si1 0.20630 -0.03031 0.00839
Si2 -0.14253 -0.11399 -0.14622
Si3 -0.22940 0.00467 0.04152
Cl1 0.01274 -0.05072 0.05642
Cl2 -0.02835 0.01563 0.01783
Cl3 -0.12419 0.08821 -0.09614
Cl4 -0.12349 -0.08895 0.06510
Cl5 0.18586 0.13516 -0.03656
Cl6 0.04366 -0.07629 -0.08224
Cl7 0.06775 -0.06676 0.06534
Cl8 -0.03092 0.04558 0.01072
Cl9 0.08457 0.02868 0.02739
Cl10 -0.00705 -0.01568 -0.00725
Cl11 0.08779 -0.07627 0.01627
Cl12 -0.12464 -0.11945 -0.00712
Cl13 -0.02725 0.03391 -0.00387
Cl14 -0.05215 0.08058 -0.03236
Cl15 -0.00713 0.00765 0.01880
Cl16 0.01530 0.00055 -0.01473
Cl17 0.16826 0.12025 0.11821
Cl18 0.02778 -0.03772 -0.01953
Cu1 -0.01701 0.00126 -0.00374
Zn1 -0.03378 -0.05150 -0.03463
Zn2 0.01863 -0.09127 0.01428
Zn3 0.05443 0.13688 0.00932
Se1 -0.01085 -0.00766 -0.00616
Se2 0.05118 0.06546 0.00833
Se3 -0.05456 0.08880 0.01764
```

A change of one cycle is a polarisation of one electron's charge times that vector over the volume. For the strain xz the phases change by -0.02091, -0.00395, -0.00246 over 4%. Multiplying by the unstrained vectors, dividing by 836.52 Å³ and by the strain, and taking 1 e/Å² as 16.022 C/m² gives -0.062, -0.016, -0.015 C/m² along x, y and z. Here and below a 3×6 matrix has the polarisation along x, y and z as rows and the strains xx, yy, zz, yz, xz and xy as columns. With the atoms held, and averaged over the symmetry, the piezoelectric tensor e in C/m² is:

```
 0.034  -0.009  -0.013  -0.014  -0.062  -0.033
-0.032   0.039  -0.047   0.016  -0.016  -0.016
-0.060   0.004   0.026  -0.041  -0.015  -0.014
```

Real atoms don't stay put. The strain's forces on them, Λ, shift them by Φ⁻¹Λ, where Φ is the force constants, and the Born charges turn those shifts into a polarisation. The shifts, in Å for a strain of 1, are the following for one atom of each site, along x, y and z:

| Site | xx | yy | zz | yz | xz | xy |
| --- | --- | --- | --- | --- | --- | --- |
| Na1 | 0.50 4.19 -3.79 | 0.37 0.28 -0.26 | 1.95 2.15 -4.17 | -0.11 0.97 0.46 | -1.33 -0.03 0.45 | 0.80 0.47 -0.25 |
| Na2 | -0.04 -1.77 -0.39 | -2.86 3.03 -1.40 | 1.37 -2.06 -1.73 | 0.25 -0.75 -1.88 | -1.06 -1.18 0.73 | 0.09 -1.04 0.92 |
| Na3 | 0.62 -3.98 -2.23 | 0.55 -0.38 -0.78 | 0.50 -2.20 -2.41 | -0.61 -1.11 0.32 | -0.41 -2.42 -1.02 | -0.36 0.37 -0.82 |
| Na4 | -0.33 -0.29 -0.53 | -0.09 -0.22 0.51 | -0.42 -1.52 -0.51 | 0.13 -0.34 -0.41 | -0.40 -0.22 -0.36 | 0.29 -0.08 -0.02 |
| Na5 | -3.45 1.89 0.23 | 1.61 -2.45 1.13 | 0.32 -1.02 -0.38 | -0.35 0.34 -1.73 | 0.49 0.72 0.36 | -0.27 1.53 0.88 |
| Si1 | -0.66 0.24 1.12 | -0.68 0.17 -0.25 | -0.96 -0.04 1.12 | 0.37 -0.90 1.31 | 0.30 0.76 -0.42 | 0.52 -0.74 0.27 |
| Si2 | -1.30 -0.20 1.04 | 0.39 -1.18 1.05 | -0.13 1.09 -0.13 | -0.96 1.20 0.44 | 0.56 -0.54 0.94 | -0.01 -0.06 -0.72 |
| Si3 | 2.11 0.01 -0.09 | 0.26 0.35 0.23 | 0.41 0.01 1.14 | 1.02 0.00 -1.44 | 0.76 0.98 -0.45 | -0.77 0.25 0.35 |
| Cl1 | -0.57 1.37 1.81 | -0.60 -1.04 1.91 | 1.81 0.00 0.33 | -0.38 2.76 0.24 | 0.66 -0.24 1.46 | 0.59 -0.03 -1.04 |
| Cl2 | -1.83 -0.42 1.43 | -1.06 1.61 -0.59 | -0.82 -1.03 3.28 | -0.80 -0.51 1.95 | 0.07 -0.04 -0.06 | 1.34 -1.20 0.56 |
| Cl3 | -0.94 1.06 0.10 | -0.49 0.59 -0.57 | -0.76 0.90 0.26 | 1.18 -1.13 0.72 | 0.40 1.60 -1.59 | 0.61 -1.09 0.79 |
| Cl4 | 1.82 0.52 2.81 | -0.42 0.34 -0.05 | -0.61 0.16 0.79 | 0.91 -0.34 2.97 | 0.56 1.21 1.94 | 0.61 0.24 0.01 |
| Cl5 | 0.04 -0.63 -2.63 | -0.04 0.39 0.46 | 0.47 -0.24 1.07 | 1.21 -0.64 -2.52 | 0.68 0.69 -3.36 | -0.90 -1.49 -0.42 |
| Cl6 | 5.48 1.04 0.45 | -0.38 -0.85 0.23 | 0.65 -0.65 0.10 | 2.06 -0.07 -1.91 | 2.19 1.25 0.76 | 0.00 1.32 0.46 |
| Cl7 | 1.98 -0.22 1.03 | 0.87 -0.52 -0.35 | 1.14 0.22 2.25 | 0.69 0.88 -1.44 | -0.15 1.29 1.74 | -1.26 1.11 0.59 |
| Cl8 | -0.57 -0.20 -1.67 | -0.16 1.92 -0.67 | -1.98 0.53 -0.63 | -0.18 0.30 0.25 | -0.15 -0.55 -1.02 | 0.95 -0.33 -0.35 |
| Cl9 | -1.20 -1.10 0.12 | -0.28 -1.95 0.88 | 0.84 -0.07 -1.29 | 0.51 -0.45 -0.75 | -0.73 -0.56 0.23 | -0.85 -0.03 0.36 |
| Cl10 | 0.37 -0.34 -1.32 | -0.30 -0.23 -0.41 | 0.10 0.63 -0.89 | -0.01 -0.76 -0.09 | -1.03 -1.09 0.92 | -0.22 -0.12 -0.24 |
| Cl11 | -1.98 -2.08 -1.52 | 0.43 -2.62 0.24 | -1.25 -0.06 -1.43 | -0.63 -1.31 -0.49 | -2.13 -1.13 -0.35 | -1.31 0.04 -0.41 |
| Cl12 | 1.97 -1.51 1.25 | 0.28 1.01 -1.42 | 0.19 -1.10 1.47 | -0.21 -1.11 1.58 | 0.37 -1.15 1.50 | 0.87 0.13 -0.36 |
| Cl13 | -0.64 -0.33 0.20 | 0.36 1.20 -1.17 | -1.29 -1.45 3.16 | -0.46 -0.85 0.10 | -0.43 -0.09 -1.09 | 0.21 -0.67 -0.02 |
| Cl14 | -0.90 0.87 2.07 | -0.60 3.21 -0.32 | 0.73 0.31 -0.75 | -0.47 0.21 1.98 | 0.00 0.73 -0.83 | 0.58 0.45 1.08 |
| Cl15 | -0.68 2.37 -0.55 | 0.75 0.14 0.18 | -1.32 -1.31 -0.24 | 0.16 0.34 -0.62 | -0.60 0.54 -0.99 | 0.11 1.06 -0.07 |
| Cl16 | 2.42 1.26 -1.66 | -0.13 -0.11 0.08 | 0.69 1.51 -2.02 | 0.15 2.77 0.13 | -0.45 -0.37 -0.64 | -0.25 0.06 -0.03 |
| Cl17 | -3.34 -0.27 2.15 | 0.93 -2.17 0.41 | -0.31 0.88 -0.59 | -2.11 0.52 1.70 | 0.19 -0.49 0.08 | -0.37 -0.74 -0.73 |
| Cl18 | -0.44 -2.47 0.40 | 0.87 -2.62 1.98 | -1.09 2.77 -3.02 | -1.85 -0.56 -0.64 | 0.19 -1.26 2.14 | -0.25 1.41 -1.07 |
| Cu1 | -0.30 0.49 0.10 | -0.10 -0.24 -0.28 | 0.89 0.02 -0.80 | 0.45 -0.14 -0.64 | 0.46 0.59 0.20 | -0.32 -0.20 -0.11 |
| Zn1 | 0.09 -0.27 -0.33 | -0.26 -0.20 -0.39 | -0.26 1.04 0.66 | 0.14 0.11 0.12 | -0.06 -0.58 0.40 | 0.19 -0.04 0.05 |
| Zn2 | 0.26 0.86 0.13 | 0.23 1.61 0.05 | 0.68 0.33 -0.45 | -0.14 0.45 0.43 | -0.31 0.56 -0.38 | -0.04 0.87 0.48 |
| Zn3 | 0.06 -0.71 -0.05 | 0.40 -0.40 -0.90 | -0.52 -0.02 1.70 | -0.26 -1.04 0.25 | -0.37 -0.27 0.41 | -0.11 -0.43 -0.21 |
| Se1 | 1.89 -0.04 0.72 | 0.22 2.37 0.36 | 0.51 -0.01 1.41 | 0.32 -0.02 -0.19 | 0.52 0.99 -0.74 | -0.59 0.23 0.33 |
| Se2 | -1.20 0.13 -0.10 | -0.33 -1.94 -0.07 | -0.79 -0.12 0.28 | 0.27 -0.77 -0.28 | 0.04 0.67 -1.51 | -0.33 -0.84 -0.10 |
| Se3 | 0.76 0.52 -0.29 | 0.25 0.91 0.19 | -0.76 0.37 2.43 | -0.27 1.96 0.08 | 1.19 -0.39 0.54 | 0.43 -0.41 -0.18 |

They add this to e, in C/m²:

```
-0.103  -0.007   0.130   0.009   0.038   0.026
 0.049  -0.032   0.015  -0.051  -0.025   0.023
-0.035  -0.010  -0.164  -0.013   0.071   0.019
```

So the whole tensor is:

```
-0.068  -0.016   0.117  -0.005  -0.025  -0.008
 0.016   0.007  -0.033  -0.035  -0.041   0.006
-0.095  -0.007  -0.138  -0.054   0.056   0.005
```

Its largest entry has a size of 0.14 ± 0.01 C/m². Worked out again, it changes by 0.002 with every frequency raised by 0.39%, as the tests moved the first frozen mode, with its noise added in quadrature; by 0.001 with the Born charges raised by the program's estimate of their error. In quadrature those give 0.002.

The same shifts lower the elastic constants by ΛᵀΦ⁻¹Λ/V, from a mean of 85.7 GPa for C₁₁, C₂₂ and C₃₃ with the atoms held to 21.0. At zero field, in GPa, they are:

```
23.6   9.4   8.8   0.1   1.6   1.4
 9.4  19.1  12.0  -0.5  -0.8  -1.1
 8.8  12.0  20.2  -0.3   2.1  -0.1
 0.1  -0.5  -0.3   4.9  -0.5   0.6
 1.6  -0.8   2.1  -0.5   6.4   0.8
 1.4  -1.1  -0.1   0.6   0.8   7.1
```

The response to a stress is d = e C⁻¹, in pC/N:

```
 -4.28   -7.03   12.65   -1.51   -7.90   -0.06
  1.60    0.50   -2.00   -8.21   -6.96    2.15
 -4.39   10.14  -12.55   -9.50   14.08    2.23
```

Over all directions, the largest longitudinal coefficient, the charge on two faces for a force across them, is 20.6 ± 1.6 pC/N, along (0.45, -0.09, -0.89). Worked out again, it changes by 1.54 with every frequency raised by 0.39%, as the tests moved the first frozen mode, with its noise added in quadrature; by 0.10 with the Born charges raised by the program's estimate of their error. In quadrature those give 1.55. The strained cells' mesh, cutoff and step weren't tested, and aren't in these error bars. In Kelvin's form, which doubles the shear constants, the lowest eigenvalue of the elastic constants is 6.1 GPa.

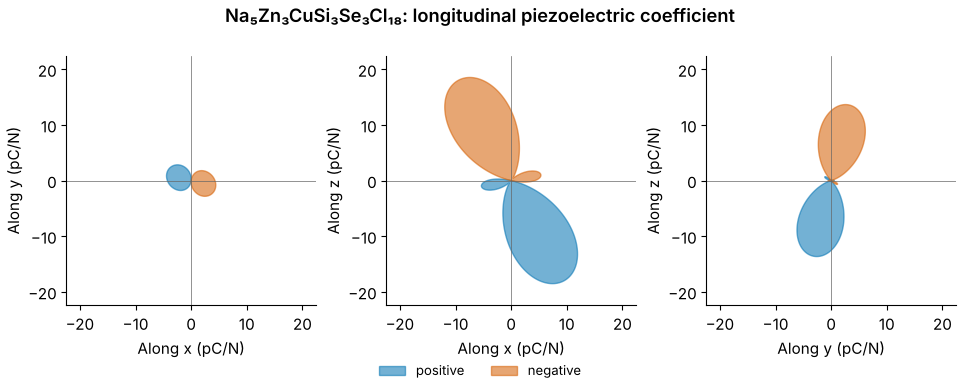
The longitudinal piezoelectric coefficient of polymorph F1 of Na5Zn3CuSi3Se3Cl18 in the three Cartesian planes. The distance from the centre is its size along that direction, and the colour its sign. A plane that looks empty has almost none.

## Polarisation

The point group 1 is polar. A polarisation has a meaning only against a non-polar reference, and no centrosymmetric arrangement was found in this cell, so none is given.

## Second harmonics

Third-order perturbation theory in r²SCAN gives the electrons' static second-order susceptibility, half of which is the second-harmonic tensor. In pm/V, with the harmonic's polarisation as rows and the pump's pairs xx, yy, zz, yz, xz and xy as columns, it returned the susceptibility:

```
 0.0905   0.8413  -0.4532   0.4392  -0.5668  -0.0775
-0.0775  -1.5998   0.7880  -0.2440   0.4392   0.8413
-0.5668  -0.2440   0.1401   0.7880  -0.4532   0.4392
```

Halved and averaged over the symmetry, that is:

```
 0.045   0.421  -0.227   0.220  -0.283  -0.039
-0.039  -0.800   0.394  -0.122   0.220   0.421
-0.283  -0.122   0.070   0.394  -0.227   0.220
```

The largest static second-harmonic coefficient is d₂₂ = -0.800 ± 0.004 pm/V, and the root mean square for a powder is 0.553. That error bar is the program's own estimate, and leaves out the cutoff and the relaxation's tolerance, which can matter more. These are the limits at long wavelength. The indices' dispersion, which decides whether the phases can be matched, isn't included.

The error bars are numerical, and rounded up. They leave out the functional's own error, which is usually the larger, and all effects of temperature.

These are this log's own runs. The modes and the unstrained crystal's tensors are from those of the earlier logs, whose wall times name their builds.

```
Our DFT code, r²SCAN+rVV10, the stress and forces of a strained cell: 33 atoms (P1 at rest), 4×3×2 k-points, 500 eV, 14 s (median of 12 runs) on one NVIDIA H100 GPU
```

## Limits

All values are at 0 K, for a single domain.
